# Isotope shifts of the vibrations: Zn3Ga8Co, polymorph F2

Zn3Ga8Co is treated as an alloy, with no charges.

## Ordering F2-183 (P1)

It stands for 85% of the polymorph at 300 K. Its modes are its own, so what follows isn't averaged with other orderings.

The modes are from r²SCAN+rVV10, in our DFT code. The log of the vibrations tells of the occupations.

Changing an isotope changes the masses and leaves the force constants alone, so the shifts show which atoms each line belongs to. The dynamical matrix was built again from the force constants that were calculated for the vibrations at Γ, with each of the elements below in turn given another mass, and modes were paired by the overlap of their eigenvectors. A star marks a pair whose squared overlap is under 0.7, where the new mass mixes neighbouring modes and the shift means little. The masses are physical constants.

| Element | Usual mass (amu) | Substituted mass (amu) |
| --- | --- | --- |
| Zn | 65.380 | 67.925 |
| Ga | 69.723 | 70.925 |

| cm⁻¹ | Symmetry | Zn's share (%), and shift with ⁶⁸Zn (cm⁻¹) | Ga's share (%), and shift with ⁷¹Ga (cm⁻¹) |
| --- | --- | --- | --- |
| 17.6 | A | 33, -0.11 | 67, -0.10 |
| 28.5 | A | 28, -0.15 | 72, -0.18 |
| 34.2 | A | 18, -0.12 | 82, -0.24 |
| 38.9 | A | 47, -0.36 | 52, -0.18 |
| 39.3 | A | 30, -0.23 | 69, -0.23 |
| 40.9 | A | 26, -0.20 | 73, -0.26 |
| 44.2 | A | 39, -0.33 | 61, -0.23 |
| 48.8 | A | 24, -0.23 | 75, -0.31 |
| 50.3 | A | 24, -0.24 | 75, -0.32 |
| 51.6 | A | 32, -0.32 | 68, -0.30 |
| 52.5 | A | 28, -0.30 | 71, -0.32 |
| 52.7 | A | 26, -0.26 | 72, -0.32 |
| 53.8 | A | 35, -0.37 | 64, -0.29 |
| 55.4 | A | 30, -0.32 | 69, -0.33 |
| 56.8 | A | 28, -0.31 | 72, -0.35 |
| 57.8 | A | 25, -0.28 | 74, -0.37 |
| 59.1 | A | 19, -0.22 | 80, -0.40 |
| 60.4 | A | 32, -0.37 | 66, -0.34 |
| 60.9 | A | 20, -0.23 | 80, -0.42 |
| 63.6 | A | 31, -0.39 | 68, -0.37 |
| 65.0 | A | 38, -0.47 | 61, -0.34 |
| 66.4 | A | 48, -0.62 | 50, -0.29 |
| 68.3 | A | 37, -0.50 | 61, -0.36 |
| 69.9 | A | 30, -0.39 | 69, -0.41 |
| 70.2 | A | 18, -0.24 | 81, -0.49 |
| 71.2 | A | 20, -0.28 | 79, -0.48 |
| 73.8 | A | 28, -0.40 | 72, -0.45 |
| 74.7 | A | 31, -0.44 | 69, -0.44 |
| 75.2 | A | 30, -0.44 | 69, -0.45 |
| 77.3 | A | 23, -0.36 | 75, -0.50 |
| 78.6 | A | 17, -0.26 | 83, -0.55 |
| 79.5 | A | 28, -0.42 | 71, -0.48 |
| 80.3 | A | 27, -0.41 | 72, -0.50 |
| 81.5 | A | 34, -0.53 | 66, -0.46 |
| 82.6 | A | 33, -0.53 | 66, -0.47 |
| 83.6 | A | 21, -0.34 | 79, -0.56 |
| 84.6 | A | 25, -0.40 | 75, -0.54 |
| 86.4 | A | 30, -0.49 | 70, -0.51 |
| 88.0 | A | 30, -0.51 | 70, -0.53 |
| 88.4 | A | 12, -0.20 | 87, -0.65 |
| 93.4 | A | 30, -0.63 | 69, -0.57 |
| 93.8 | A | 34, -0.53 | 64, -0.50 |
| 96.5 | A | 30, -0.53 | 69, -0.56 |
| 99.0 | A | 39, -0.78 | 60, -0.55 |
| 99.2 | A | 24, -0.44 | 73, -0.59 |
| 100.4 | A | 19, -0.34 | 80, -0.68 |
| 102.1 | A | 31, -0.62 | 68, -0.59 |
| 104.2 | A | 22, -0.46 | 78, -0.69 |
| 105.3 | A | 31, -0.62 | 68, -0.61 |
| 106.4 | A | 42, -0.85 | 57, -0.52 |
| 109.7 | A | 30, -0.68 | 69, -0.65 |
| 110.8 | A | 25, -0.59 | 74, -0.71 |
| 111.4 | A | 24, -0.45 | 74, -0.69 |
| 112.1 | A | 34, -0.72 | 65, -0.62 |
| 114.2 | A | 21, -0.47 | 78, -0.76 |
| 115.0 | A | 23, -0.50 | 75, -0.73 |
| 117.6 | A | 30, -0.69 | 69, -0.69 |
| 118.8 | A | 30, -0.71 | 68, -0.69 |
| 119.7 | A | 32, -0.69 | 67, -0.67 |
| 121.4 | A | 18, -0.45 | 79, -0.82 |
| 122.4 | A | 20, -0.45 | 77, -0.80 |
| 125.2 | A | 26, -0.63 | 73, -0.78 |
| 126.8 | A | 25, -0.59 | 74, -0.80 |
| 128.1 | A | 29, -0.73 | 69, -0.76 |
| 128.9 | A | 27, -0.65 | 72, -0.79 |
| 130.5 | A | 39, -1.00 | 58, -0.65 |
| 132.9 | A | 26, -0.65 | 69, -0.78 |
| 134.1 | A | 30, -0.77 | 63, -0.72 |
| 135.0 | A | 30, -0.79 | 63, -0.73 |
| 137.5 | A | 39, -1.07 | 58, -0.68 |
| 138.1 | A | 28, -0.77 | 66, -0.78 |
| 138.5 | A | 28, -0.71 | 66, -0.77 |
| 140.0 | A | 31, -0.78 | 65, -0.78 |
| 140.5 | A | 16, -0.44 | 72, -0.86 |
| 141.5 | A | 20, -0.53 | 73, -0.88 |
| 142.4 | A | 19, -0.54 | 74, -0.90 |
| 144.8 | A | 27, -0.79 | 69, -0.87 |
| 145.5 | A | 26, -0.67 | 68, -0.84 |
| 146.8 | A | 20, -0.49 | 74, -0.94 |
| 146.9 | A | 32, -0.92 | 51, -0.63 |
| 149.1 | A | 30, -0.87 | 59, -0.75 |
| 150.4 | A | 35, -0.94 | 53, -0.67 |
| 151.6 | A | 25, -0.74 | 66, -0.85 |
| 152.7 | A | 22, -0.61 | 74, -0.96 |
| 154.0 | A | 16, -0.46 | 78, -1.03 |
| 155.7 | A | 21, -0.62 | 72, -0.95 |
| 159.3 | A | 16, -0.50 | 79, -1.08 |
| 162.2 | A | 24, -0.74 | 69, -0.95 |
| 162.6 | A | 29, -0.87 | 66, -0.91 |
| 167.5 | A | 32, -1.08 | 63, -0.92 |
| 169.4 | A | 27, -0.84 | 71, -1.02 |
| 170.2 | A | 29, -0.92 | 67, -0.97 |
| 170.9 | A | 21, -0.73 | 76, -1.12 |
| 171.3 | A | 30, -0.94 | 67, -0.97 |
| 172.4 | A | 31, -0.95 | 68, -0.98 |
| 176.0 | A | 27, -0.92 | 71, -1.07 |
| 176.7 | A | 32, -1.01 | 64, -0.96 |
| 178.1 | A | 24, -0.83 | 70, -1.06 |
| 179.7 | A | 21, -0.82* | 77, -1.19 |
| 180.0 | A | 29, -0.90* | 65, -0.99 |
| 182.2 | A | 39, -1.30 | 58, -0.90 |
| 183.1 | A | 29, -1.00 | 69, -1.07 |
| 186.7 | A | 30, -1.12 | 68, -1.09 |
| 188.0 | A | 36, -1.20 | 61, -0.96 |
| 190.3 | A | 24, -0.85 | 73, -1.17 |
| 191.9 | A | 16, -0.59 | 77, -1.28 |
| 192.4 | A | 14, -0.50 | 79, -1.29 |
| 193.0 | A | 18, -0.61 | 74, -1.21 |
| 195.5 | A | 17, -0.62 | 80, -1.33 |
| 197.4 | A | 19, -0.69 | 76, -1.27 |
| 200.0 | A | 11, -0.40 | 86, -1.46 |
| 203.3 | A | 28, -1.05 | 66, -1.15 |
| 206.6 | A | 30, -1.19 | 67, -1.19 |
| 207.6 | A | 29, -1.21 | 57, -1.02 |
| 208.4 | A | 21, -0.77 | 68, -1.19 |
| 210.8 | A | 28, -1.10 | 63, -1.13 |
| 213.3 | A | 28, -1.09 | 56, -1.03 |
| 214.4 | A | 30, -1.19 | 58, -1.03 |
| 219.5 | A | 18, -0.81 | 62, -1.17 |
| 223.3 | A | 20, -0.85 | 51, -0.98 |
| 223.7 | A | 40, -1.61 | 56, -1.04 |
| 226.9 | A | 31, -1.45 | 61, -1.21 |
| 227.5 | A | 25, -0.96 | 65, -1.22 |
| 228.5 | A | 35, -1.38 | 60, -1.16 |
| 231.5 | A | 43, -1.77 | 55, -1.07 |
| 239.9 | A | 19, -0.89 | 40, -0.83 |
| 245.1 | A | 6, -0.43 | 46, -1.00 |
| 246.1 | A | 18, -0.61 | 61, -1.25 |
| 250.6 | A | 3, -0.12 | 29, -0.60 |
| 259.6 | A | 7, -0.36 | 30, -0.67 |
| 261.7 | A | 6, -0.30 | 32, -0.72 |
| 265.7 | A | 8, -0.42 | 29, -0.71 |
| 266.4 | A | 12, -0.55 | 43, -0.94 |
| 273.1 | A | 6, -0.29 | 69, -1.54 |
| 276.9 | A | 7, -0.32 | 85, -1.98 |
| 278.9 | A | 2, -0.11 | 49, -1.17 |
| 284.2 | A | 2, -0.10 | 65, -1.54 |
| 293.0 | A | 6, -0.30 | 65, -1.62 |
| 294.8 | A | 2, -0.10 | 47, -1.16 |
| 298.9 | A | 4, -0.20 | 42, -1.07 |
| 305.6 | A | 2, -0.11 | 47, -1.21 |

For a small change of mass, or a mode that the element dominates, and unless the mode mixes with a near one of its own symmetry, a shift is close to ω[√(1 − s(1 − m/m′)) − 1], where m and m′ are the two masses and s is the element's share of the kinetic energy. That is exact for a diatomic molecule, and for any mode to first order in the change of mass. For the mode at 277 cm⁻¹ (A) with ⁷¹Ga that is 276.9 × [√(1 − 0.850 × 0.0169) − 1] = -2.00 cm⁻¹, against -1.98 from the whole matrix. The shifts are harmonic, and leave out the change of volume and the disorder of a mixture of isotopes.

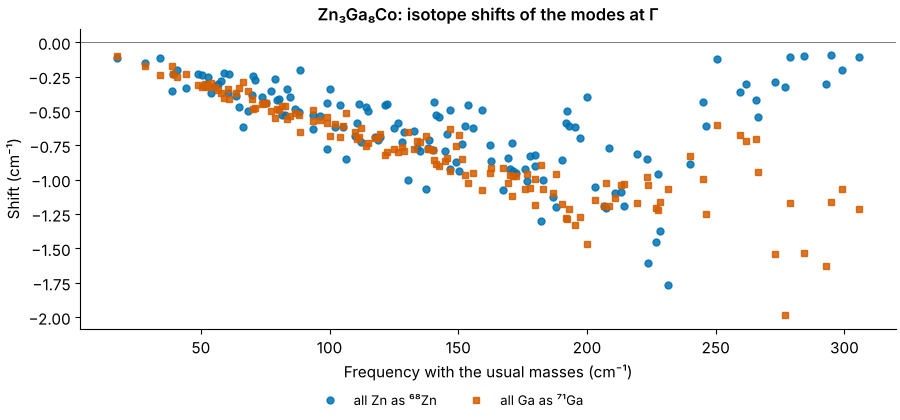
How far each real mode at Γ of ordering F2-183 (P1) moves when all atoms of one element are given another isotope's mass.

## Ordering F2-567 (P1)

It stands for 12% of the polymorph at 300 K. Its modes are its own, so what follows isn't averaged with other orderings.

The modes are from r²SCAN+rVV10, in our DFT code. The log of the vibrations tells of the occupations.

Changing an isotope changes the masses and leaves the force constants alone, so the shifts show which atoms each line belongs to. The dynamical matrix was built again from the force constants that were calculated for the vibrations at Γ, with each of the elements below in turn given another mass, and modes were paired by the overlap of their eigenvectors. A star marks a pair whose squared overlap is under 0.7, where the new mass mixes neighbouring modes and the shift means little. The masses are physical constants.

| Element | Usual mass (amu) | Substituted mass (amu) |
| --- | --- | --- |
| Ga | 69.723 | 70.925 |
| Zn | 65.380 | 67.925 |

| cm⁻¹ | Symmetry | Ga's share (%), and shift with ⁷¹Ga (cm⁻¹) | Zn's share (%), and shift with ⁶⁸Zn (cm⁻¹) |
| --- | --- | --- | --- |
| 19.1 | A | 79, -0.13 | 20, -0.08 |
| 26.8 | A | 73, -0.17 | 26, -0.14 |
| 34.8 | A | 76, -0.23 | 23, -0.16 |
| 37.9 | A | 77, -0.25 | 22, -0.17 |
| 38.2 | A | 55, -0.18 | 45, -0.33 |
| 41.0 | A | 70, -0.24 | 30, -0.24 |
| 43.9 | A | 73, -0.27 | 27, -0.23 |
| 47.4 | A | 72, -0.29 | 27, -0.25 |
| 48.1 | A | 62, -0.26 | 37, -0.35 |
| 50.0 | A | 66, -0.28 | 33, -0.32 |
| 51.5 | A | 74, -0.32 | 25, -0.24 |
| 52.6 | A | 61, -0.28 | 38, -0.39 |
| 53.8 | A | 67, -0.31 | 32, -0.33 |
| 55.7 | A | 81, -0.38 | 18, -0.20 |
| 56.1 | A | 62, -0.30 | 37, -0.41 |
| 57.7 | A | 67, -0.33 | 33, -0.37 |
| 58.8 | A | 74, -0.37 | 24, -0.27 |
| 59.3 | A | 75, -0.38 | 25, -0.29 |
| 61.1 | A | 69, -0.36 | 30, -0.36 |
| 62.1 | A | 71, -0.38 | 28, -0.36 |
| 62.2 | A | 65, -0.34 | 34, -0.38 |
| 63.9 | A | 63, -0.34 | 35, -0.44 |
| 66.1 | A | 60, -0.34 | 38, -0.49 |
| 66.5 | A | 57, -0.32 | 41, -0.51 |
| 68.4 | A | 66, -0.39 | 33, -0.43 |
| 70.3 | A | 66, -0.40 | 33, -0.44 |
| 72.0 | A | 80, -0.49 | 19, -0.26 |
| 73.2 | A | 61, -0.38 | 39, -0.54 |
| 73.9 | A | 71, -0.45 | 29, -0.41 |
| 74.8 | A | 71, -0.46 | 28, -0.40 |
| 76.7 | A | 55, -0.36 | 45, -0.65 |
| 78.4 | A | 73, -0.49 | 26, -0.41 |
| 79.8 | A | 83, -0.56 | 17, -0.22* |
| 80.1 | A | 66, -0.45 | 34, -0.57* |
| 81.6 | A | 74, -0.51 | 26, -0.39 |
| 82.3 | A | 70, -0.49 | 29, -0.46 |
| 85.3 | A | 68, -0.50 | 32, -0.53 |
| 86.0 | A | 70, -0.51 | 29, -0.46 |
| 88.7 | A | 64, -0.49 | 36, -0.64 |
| 88.9 | A | 66, -0.49 | 34, -0.53 |
| 90.5 | A | 78, -0.60 | 22, -0.37 |
| 93.9 | A | 65, -0.53 | 34, -0.63 |
| 95.0 | A | 65, -0.52 | 33, -0.58 |
| 97.4 | A | 58, -0.49 | 41, -0.78 |
| 99.0 | A | 70, -0.58 | 30, -0.54 |
| 100.2 | A | 66, -0.56 | 33, -0.62 |
| 102.0 | A | 75, -0.65 | 24, -0.48 |
| 104.4 | A | 75, -0.67 | 24, -0.50 |
| 105.6 | A | 77, -0.69 | 22, -0.44 |
| 106.6 | A | 66, -0.60 | 33, -0.67 |
| 108.2 | A | 66, -0.61 | 33, -0.70 |
| 111.1 | A | 75, -0.71 | 24, -0.49 |
| 111.5 | A | 82, -0.78 | 17, -0.38 |
| 111.9 | A | 73, -0.70 | 25, -0.54 |
| 114.3 | A | 56, -0.56 | 42, -0.96 |
| 114.7 | A | 71, -0.68 | 26, -0.53 |
| 116.7 | A | 75, -0.74 | 24, -0.53 |
| 117.9 | A | 68, -0.69 | 29, -0.68 |
| 119.6 | A | 79, -0.80 | 18, -0.39 |
| 121.2 | A | 75, -0.77 | 24, -0.56 |
| 121.5 | A | 71, -0.73 | 26, -0.61 |
| 123.4 | A | 70, -0.74 | 29, -0.71 |
| 125.3 | A | 77, -0.83 | 22, -0.58 |
| 126.1 | A | 75, -0.79 | 24, -0.54 |
| 127.1 | A | 66, -0.71 | 33, -0.79 |
| 128.7 | A | 51, -0.56 | 48, -1.16 |
| 132.4 | A | 69, -0.79 | 27, -0.70 |
| 133.2 | A | 66, -0.76 | 29, -0.76 |
| 134.7 | A | 77, -0.89 | 17, -0.46 |
| 135.7 | A | 67, -0.78 | 26, -0.65 |
| 137.5 | A | 72, -0.86 | 25, -0.70 |
| 137.9 | A | 72, -0.84 | 23, -0.65* |
| 138.3 | A | 63, -0.75 | 29, -0.72* |
| 140.5 | A | 65, -0.78 | 23, -0.60 |
| 141.1 | A | 66, -0.79 | 27, -0.70 |
| 142.8 | A | 76, -0.94 | 14, -0.47 |
| 143.1 | A | 75, -0.91 | 20, -0.49 |
| 145.0 | A | 62, -0.76 | 25, -0.67 |
| 145.9 | A | 68, -0.84 | 24, -0.67 |
| 146.8 | A | 69, -0.87 | 22, -0.62 |
| 147.7 | A | 68, -0.85 | 20, -0.53 |
| 150.8 | A | 70, -0.92 | 22, -0.70 |
| 151.0 | A | 75, -0.93 | 19, -0.50 |
| 153.9 | A | 64, -0.85 | 32, -0.96 |
| 154.9 | A | 74, -0.97 | 21, -0.57 |
| 157.3 | A | 72, -0.97 | 23, -0.69 |
| 158.9 | A | 77, -1.04 | 20, -0.59 |
| 162.4 | A | 72, -1.00 | 25, -0.81 |
| 162.9 | A | 70, -0.98 | 23, -0.71 |
| 166.3 | A | 68, -0.98 | 25, -0.83 |
| 167.0 | A | 72, -1.03 | 25, -0.83 |
| 168.6 | A | 65, -0.94 | 31, -0.99 |
| 170.7 | A | 68, -0.98 | 29, -0.87 |
| 172.2 | A | 75, -1.10 | 21, -0.68 |
| 173.9 | A | 66, -0.98 | 31, -1.07 |
| 174.6 | A | 69, -1.03 | 28, -0.91 |
| 175.2 | A | 71, -1.05 | 28, -0.90 |
| 176.3 | A | 75, -1.11 | 21, -0.66 |
| 178.2 | A | 73, -1.10 | 24, -0.83 |
| 181.1 | A | 72, -1.11 | 26, -0.91 |
| 182.1 | A | 67, -1.03 | 29, -0.94 |
| 183.1 | A | 70, -1.09 | 27, -0.93 |
| 185.9 | A | 66, -1.04 | 29, -1.05 |
| 188.2 | A | 62, -1.00 | 33, -1.15 |
| 189.1 | A | 77, -1.26 | 19, -0.82 |
| 191.1 | A | 63, -1.02 | 32, -1.07 |
| 194.0 | A | 67, -1.12 | 29, -1.08 |
| 195.8 | A | 73, -1.22 | 17, -0.82* |
| 196.7 | A | 60, -1.01 | 37, -1.32* |
| 198.2 | A | 75, -1.28 | 19, -0.71 |
| 200.4 | A | 64, -1.04 | 35, -1.06 |
| 203.6 | A | 54, -0.94 | 44, -1.68 |
| 205.0 | A | 53, -0.94 | 26, -0.98 |
| 207.3 | A | 60, -1.06 | 21, -0.82 |
| 209.3 | A | 56, -1.00 | 41, -1.64 |
| 210.9 | A | 79, -1.42 | 13, -0.49 |
| 212.7 | A | 67, -1.19 | 20, -0.85 |
| 214.3 | A | 61, -1.11 | 26, -0.92 |
| 223.1 | A | 63, -1.21 | 18, -0.77 |
| 225.6 | A | 57, -1.10 | 23, -1.09 |
| 226.7 | A | 64, -1.25 | 28, -1.07 |
| 228.4 | A | 63, -1.22 | 31, -1.40 |
| 229.4 | A | 77, -1.51 | 17, -0.69 |
| 230.7 | A | 67, -1.29 | 22, -0.86 |
| 237.3 | A | 69, -1.38 | 21, -0.82 |
| 240.7 | A | 44, -0.89 | 15, -0.64 |
| 247.3 | A | 44, -0.96 | 8, -0.36 |
| 249.7 | A | 61, -1.29 | 11, -0.46 |
| 255.3 | A | 21, -0.45 | 3, -0.12 |
| 258.4 | A | 28, -0.61 | 11, -0.54 |
| 264.5 | A | 37, -0.86 | 5, -0.26 |
| 266.5 | A | 42, -0.94 | 6, -0.30 |
| 271.5 | A | 42, -0.98 | 9, -0.46 |
| 276.5 | A | 49, -1.12 | 4, -0.19 |
| 278.2 | A | 70, -1.61 | 1, -0.07 |
| 282.7 | A | 87, -2.10 | 5, -0.25 |
| 290.3 | A | 58, -1.45 | 2, -0.10 |
| 293.7 | A | 50, -1.22 | 3, -0.15 |
| 297.8 | A | 57, -1.43 | 3, -0.14 |
| 302.4 | A | 62, -1.56 | 2, -0.13 |
| 305.1 | A | 47, -1.22 | 1, -0.06 |

For a small change of mass, or a mode that the element dominates, and unless the mode mixes with a near one of its own symmetry, a shift is close to ω[√(1 − s(1 − m/m′)) − 1], where m and m′ are the two masses and s is the element's share of the kinetic energy. That is exact for a diatomic molecule, and for any mode to first order in the change of mass. For the mode at 283 cm⁻¹ (A) with ⁷¹Ga that is 282.7 × [√(1 − 0.873 × 0.0169) − 1] = -2.10 cm⁻¹, against -2.10 from the whole matrix. The shifts are harmonic, and leave out the change of volume and the disorder of a mixture of isotopes.

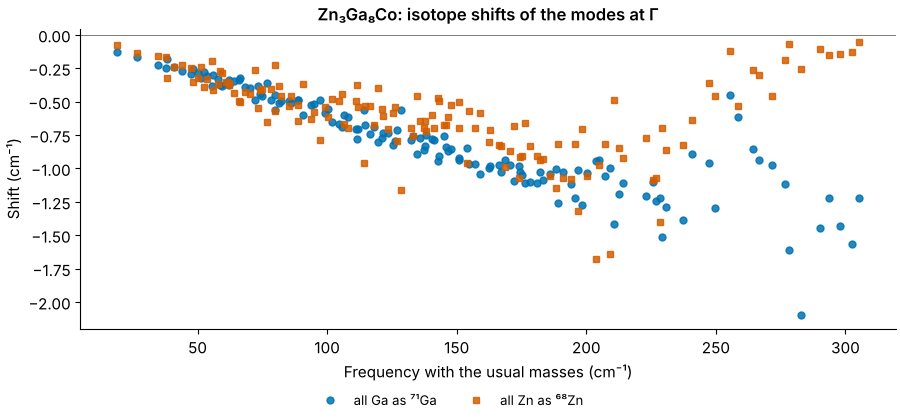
How far each real mode at Γ of ordering F2-567 (P1) moves when all atoms of one element are given another isotope's mass.
